# Local structure and the atoms' vibrations: V3Sn5ClO12, polymorph F1

The nominal charges in V3Sn5ClO12 are V +5, Sn +2, Cl -1 and O -2.

The phonons here are calculated in the learned interatomic potential that was used for the structure search.

Total scattering and X-ray absorption fine structure see distances between atoms, blurred by vibration. Neighbours tend to move together, so the blur is less than their separate motions would give. For two atoms joined by the unit vector d, the mean square relative displacement is σ² = d·U₁·d + d·U₂·d − 2⟨(d·u₁)(d·u₂)⟩, where U is an atom's own mean square displacement and the last term is summed over all the phonons with their phases.

Polymorph F1 is an ensemble of orderings. This covers ordering F1-1 (Cm, 63 atoms) and ordering F1-21 (P1, 63 atoms), which stand for 93% and 7% of its weight at 300 K, each for itself and for any uncalculated orderings that are assigned to it.

## Ordering F1-1

The phonons are the learned potential's, from a supercell of 3087 atoms and a mesh of 8×8×4 wave vectors. Distances are those of its static structure, with no thermal expansion.

### Near contacts

Each row is a set of contacts that symmetry makes equal, in the first shell of its two elements. Two elements are listed if their shortest distance is within 1.25 times the larger of their nearest-neighbour distances. A shell ends at the widest gap in their distances that begins within 1.35 times the shortest. σ² is in Å². The last column is the share of the two atoms' separate motion at 300 K that their moving together removes.

| Pair | Length (Å) | In the primitive cell | σ² at 20 K | σ² at 100 K | σ² at 200 K | σ² at 300 K | σ² at 450 K | σ² at 600 K | Correlation |
| --- | --- | --- | --- | --- | --- | --- | --- | --- | --- |
| Cl–O | 3.005 | 1 | 0.0048 | 0.0055 | 0.0076 | 0.0101 | 0.0143 | 0.0186 | 32% |
| Cl–O | 3.014 | 1 | 0.0048 | 0.0056 | 0.0077 | 0.0103 | 0.0145 | 0.0189 | 31% |
| Cl–O | 3.097 | 1 | 0.0051 | 0.0062 | 0.0088 | 0.0120 | 0.0171 | 0.0223 | 18% |
| Cl–O | 3.109 | 1 | 0.0051 | 0.0062 | 0.0089 | 0.0122 | 0.0173 | 0.0226 | 17% |
| Cl–O | 3.109 | 1 | 0.0049 | 0.0057 | 0.0078 | 0.0104 | 0.0147 | 0.0192 | 24% |
| Cl–O | 3.117 | 1 | 0.0049 | 0.0057 | 0.0078 | 0.0105 | 0.0148 | 0.0192 | 24% |
| Cl–O | 3.135 | 1 | 0.0047 | 0.0056 | 0.0077 | 0.0103 | 0.0145 | 0.0188 | 27% |
| Cl–O | 3.147 | 1 | 0.0048 | 0.0056 | 0.0077 | 0.0104 | 0.0146 | 0.0190 | 26% |
| Cl–O | 3.152 | 1 | 0.0046 | 0.0054 | 0.0075 | 0.0099 | 0.0140 | 0.0182 | 32% |
| Cl–O | 3.156 | 1 | 0.0052 | 0.0063 | 0.0090 | 0.0122 | 0.0173 | 0.0226 | 20% |
| Cl–O | 3.160 | 1 | 0.0050 | 0.0060 | 0.0087 | 0.0117 | 0.0167 | 0.0218 | 16% |
| Cl–O | 3.164 | 1 | 0.0046 | 0.0054 | 0.0075 | 0.0100 | 0.0140 | 0.0183 | 32% |
| Cl–O | 3.165 | 1 | 0.0052 | 0.0063 | 0.0090 | 0.0123 | 0.0174 | 0.0228 | 20% |
| Cl–O | 3.170 | 1 | 0.0050 | 0.0061 | 0.0087 | 0.0118 | 0.0168 | 0.0220 | 16% |
| Cl–O | 3.174 | 1 | 0.0048 | 0.0057 | 0.0081 | 0.0110 | 0.0156 | 0.0204 | 26% |
| Cl–O | 3.184 | 1 | 0.0048 | 0.0057 | 0.0082 | 0.0111 | 0.0157 | 0.0205 | 26% |
| Cl–O | 3.219 | 1 | 0.0050 | 0.0058 | 0.0081 | 0.0108 | 0.0153 | 0.0200 | 27% |
| Cl–O | 3.229 | 1 | 0.0050 | 0.0058 | 0.0081 | 0.0109 | 0.0154 | 0.0201 | 27% |
| Cl–O | 3.230 | 1 | 0.0047 | 0.0054 | 0.0074 | 0.0099 | 0.0139 | 0.0181 | 31% |
| Cl–O | 3.232 | 1 | 0.0047 | 0.0055 | 0.0076 | 0.0101 | 0.0143 | 0.0186 | 25% |
| Cl–O | 3.240 | 1 | 0.0047 | 0.0054 | 0.0075 | 0.0100 | 0.0140 | 0.0183 | 31% |
| Cl–O | 3.244 | 1 | 0.0047 | 0.0055 | 0.0076 | 0.0102 | 0.0144 | 0.0188 | 25% |
| Cl–O | 3.271 | 1 | 0.0053 | 0.0063 | 0.0090 | 0.0122 | 0.0173 | 0.0226 | 18% |
| Cl–O | 3.281 | 1 | 0.0053 | 0.0063 | 0.0090 | 0.0122 | 0.0174 | 0.0228 | 18% |
| V–O | 1.724 | 1 | 0.0019 | 0.0019 | 0.0020 | 0.0021 | 0.0025 | 0.0029 | 75% |
| V–O | 1.773 | 1 | 0.0022 | 0.0022 | 0.0024 | 0.0026 | 0.0031 | 0.0038 | 68% |
| V–O | 1.906 | 1 | 0.0026 | 0.0026 | 0.0028 | 0.0032 | 0.0040 | 0.0050 | 71% |
| V–O | 1.906 | 1 | 0.0026 | 0.0026 | 0.0028 | 0.0032 | 0.0040 | 0.0050 | 71% |
| V–O | 1.925 | 1 | 0.0028 | 0.0029 | 0.0033 | 0.0039 | 0.0051 | 0.0064 | 57% |
| V–O | 1.948 | 1 | 0.0031 | 0.0032 | 0.0038 | 0.0047 | 0.0063 | 0.0080 | 51% |
| V–O | 1.950 | 1 | 0.0035 | 0.0039 | 0.0050 | 0.0064 | 0.0088 | 0.0113 | 35% |
| V–O | 1.956 | 1 | 0.0026 | 0.0027 | 0.0029 | 0.0033 | 0.0042 | 0.0053 | 59% |
| V–O | 1.958 | 1 | 0.0031 | 0.0032 | 0.0038 | 0.0047 | 0.0062 | 0.0078 | 47% |
| V–O | 1.962 | 1 | 0.0028 | 0.0028 | 0.0032 | 0.0037 | 0.0048 | 0.0060 | 55% |
| V–O | 1.964 | 1 | 0.0029 | 0.0030 | 0.0033 | 0.0039 | 0.0051 | 0.0063 | 53% |
| V–O | 1.964 | 1 | 0.0029 | 0.0030 | 0.0033 | 0.0039 | 0.0051 | 0.0064 | 53% |
| V–O | 1.967 | 1 | 0.0028 | 0.0028 | 0.0032 | 0.0037 | 0.0048 | 0.0060 | 55% |
| V–O | 1.971 | 1 | 0.0028 | 0.0029 | 0.0031 | 0.0037 | 0.0047 | 0.0058 | 58% |
| V–O | 1.971 | 1 | 0.0028 | 0.0029 | 0.0031 | 0.0037 | 0.0047 | 0.0058 | 58% |
| V–O | 1.975 | 1 | 0.0030 | 0.0031 | 0.0034 | 0.0040 | 0.0053 | 0.0066 | 54% |
| V–O | 1.975 | 1 | 0.0030 | 0.0030 | 0.0034 | 0.0040 | 0.0052 | 0.0065 | 52% |
| V–O | 1.977 | 1 | 0.0030 | 0.0031 | 0.0034 | 0.0040 | 0.0052 | 0.0066 | 52% |
| V–O | 1.977 | 1 | 0.0030 | 0.0031 | 0.0034 | 0.0041 | 0.0053 | 0.0067 | 54% |
| V–O | 1.984 | 1 | 0.0028 | 0.0028 | 0.0032 | 0.0037 | 0.0048 | 0.0060 | 54% |
| V–O | 1.988 | 1 | 0.0029 | 0.0030 | 0.0033 | 0.0039 | 0.0050 | 0.0063 | 54% |
| V–O | 1.990 | 1 | 0.0029 | 0.0030 | 0.0033 | 0.0039 | 0.0050 | 0.0063 | 54% |
| V–O | 1.993 | 1 | 0.0033 | 0.0035 | 0.0044 | 0.0055 | 0.0074 | 0.0095 | 41% |
| V–O | 1.995 | 1 | 0.0029 | 0.0030 | 0.0033 | 0.0039 | 0.0050 | 0.0063 | 68% |
| V–O | 1.999 | 1 | 0.0029 | 0.0029 | 0.0032 | 0.0037 | 0.0048 | 0.0060 | 58% |
| V–O | 1.999 | 1 | 0.0029 | 0.0029 | 0.0032 | 0.0038 | 0.0048 | 0.0060 | 58% |
| V–O | 2.002 | 1 | 0.0030 | 0.0031 | 0.0036 | 0.0044 | 0.0058 | 0.0073 | 47% |
| V–O | 2.016 | 1 | 0.0031 | 0.0032 | 0.0036 | 0.0043 | 0.0056 | 0.0070 | 53% |
| V–O | 2.016 | 1 | 0.0031 | 0.0032 | 0.0036 | 0.0043 | 0.0056 | 0.0070 | 53% |
| V–O | 2.027 | 1 | 0.0032 | 0.0033 | 0.0037 | 0.0044 | 0.0058 | 0.0073 | 49% |
| V–O | 2.035 | 1 | 0.0033 | 0.0034 | 0.0039 | 0.0047 | 0.0062 | 0.0079 | 47% |
| V–O | 2.039 | 1 | 0.0032 | 0.0034 | 0.0041 | 0.0050 | 0.0068 | 0.0086 | 39% |
| V–O | 2.047 | 1 | 0.0034 | 0.0036 | 0.0042 | 0.0052 | 0.0070 | 0.0089 | 47% |
| V–O | 2.048 | 1 | 0.0034 | 0.0036 | 0.0041 | 0.0051 | 0.0068 | 0.0087 | 50% |
| V–O | 2.053 | 1 | 0.0035 | 0.0036 | 0.0042 | 0.0052 | 0.0069 | 0.0088 | 44% |
| V–O | 2.057 | 1 | 0.0036 | 0.0037 | 0.0043 | 0.0053 | 0.0071 | 0.0091 | 42% |
| V–O | 2.058 | 1 | 0.0033 | 0.0034 | 0.0040 | 0.0048 | 0.0064 | 0.0082 | 49% |
| V–O | 2.059 | 1 | 0.0034 | 0.0035 | 0.0040 | 0.0050 | 0.0066 | 0.0084 | 48% |
| V–O | 2.060 | 1 | 0.0035 | 0.0036 | 0.0041 | 0.0051 | 0.0067 | 0.0086 | 49% |
| V–O | 2.060 | 1 | 0.0034 | 0.0034 | 0.0040 | 0.0049 | 0.0065 | 0.0083 | 49% |
| V–O | 2.060 | 1 | 0.0034 | 0.0035 | 0.0041 | 0.0050 | 0.0066 | 0.0084 | 48% |
| V–O | 2.069 | 1 | 0.0032 | 0.0032 | 0.0036 | 0.0043 | 0.0056 | 0.0071 | 53% |
| V–O | 2.074 | 1 | 0.0032 | 0.0033 | 0.0038 | 0.0046 | 0.0061 | 0.0077 | 51% |
| V–O | 2.074 | 1 | 0.0037 | 0.0039 | 0.0046 | 0.0057 | 0.0078 | 0.0099 | 48% |
| V–O | 2.075 | 1 | 0.0037 | 0.0039 | 0.0046 | 0.0057 | 0.0078 | 0.0100 | 48% |
| V–O | 2.080 | 1 | 0.0032 | 0.0033 | 0.0037 | 0.0044 | 0.0058 | 0.0074 | 52% |
| V–O | 2.081 | 1 | 0.0034 | 0.0034 | 0.0039 | 0.0048 | 0.0063 | 0.0080 | 58% |
| V–O | 2.086 | 1 | 0.0034 | 0.0035 | 0.0039 | 0.0048 | 0.0063 | 0.0080 | 51% |
| V–O | 2.087 | 1 | 0.0033 | 0.0033 | 0.0037 | 0.0045 | 0.0059 | 0.0075 | 59% |
| V–O | 2.089 | 1 | 0.0034 | 0.0035 | 0.0040 | 0.0048 | 0.0064 | 0.0081 | 50% |
| V–O | 2.112 | 1 | 0.0035 | 0.0037 | 0.0045 | 0.0057 | 0.0078 | 0.0100 | 36% |
| V–O | 2.271 | 1 | 0.0059 | 0.0070 | 0.0101 | 0.0139 | 0.0200 | 0.0262 | 10% |
| Sn–O | 1.997 | 1 | 0.0020 | 0.0021 | 0.0022 | 0.0025 | 0.0031 | 0.0038 | 68% |
| Sn–O | 2.003 | 1 | 0.0020 | 0.0021 | 0.0023 | 0.0026 | 0.0032 | 0.0039 | 68% |
| Sn–O | 2.004 | 1 | 0.0021 | 0.0021 | 0.0023 | 0.0026 | 0.0032 | 0.0039 | 70% |
| Sn–O | 2.004 | 1 | 0.0021 | 0.0021 | 0.0023 | 0.0026 | 0.0032 | 0.0039 | 70% |
| Sn–O | 2.010 | 1 | 0.0021 | 0.0021 | 0.0024 | 0.0027 | 0.0034 | 0.0042 | 67% |
| Sn–O | 2.010 | 1 | 0.0021 | 0.0022 | 0.0023 | 0.0027 | 0.0033 | 0.0041 | 66% |
| Sn–O | 2.021 | 1 | 0.0021 | 0.0021 | 0.0024 | 0.0027 | 0.0034 | 0.0043 | 64% |
| Sn–O | 2.023 | 1 | 0.0022 | 0.0022 | 0.0024 | 0.0027 | 0.0034 | 0.0043 | 66% |
| Sn–O | 2.026 | 1 | 0.0022 | 0.0023 | 0.0024 | 0.0028 | 0.0035 | 0.0043 | 68% |
| Sn–O | 2.026 | 1 | 0.0022 | 0.0023 | 0.0024 | 0.0028 | 0.0035 | 0.0043 | 69% |
| Sn–O | 2.027 | 1 | 0.0022 | 0.0022 | 0.0024 | 0.0028 | 0.0035 | 0.0043 | 66% |
| Sn–O | 2.033 | 1 | 0.0022 | 0.0023 | 0.0025 | 0.0028 | 0.0035 | 0.0044 | 66% |
| Sn–O | 2.034 | 1 | 0.0022 | 0.0023 | 0.0025 | 0.0028 | 0.0036 | 0.0044 | 66% |
| Sn–O | 2.035 | 1 | 0.0022 | 0.0022 | 0.0024 | 0.0028 | 0.0035 | 0.0043 | 66% |
| Sn–O | 2.035 | 1 | 0.0022 | 0.0023 | 0.0026 | 0.0030 | 0.0039 | 0.0048 | 61% |
| Sn–O | 2.036 | 1 | 0.0023 | 0.0023 | 0.0025 | 0.0029 | 0.0037 | 0.0046 | 66% |
| Sn–O | 2.036 | 1 | 0.0022 | 0.0022 | 0.0024 | 0.0028 | 0.0035 | 0.0043 | 66% |
| Sn–O | 2.038 | 1 | 0.0023 | 0.0023 | 0.0025 | 0.0029 | 0.0037 | 0.0046 | 66% |
| Sn–O | 2.039 | 1 | 0.0022 | 0.0022 | 0.0024 | 0.0028 | 0.0036 | 0.0044 | 64% |
| Sn–O | 2.040 | 1 | 0.0022 | 0.0022 | 0.0025 | 0.0028 | 0.0036 | 0.0045 | 64% |
| Sn–O | 2.044 | 1 | 0.0022 | 0.0023 | 0.0025 | 0.0029 | 0.0037 | 0.0045 | 64% |
| Sn–O | 2.045 | 1 | 0.0022 | 0.0023 | 0.0025 | 0.0029 | 0.0037 | 0.0046 | 64% |
| Sn–O | 2.047 | 1 | 0.0023 | 0.0023 | 0.0026 | 0.0030 | 0.0038 | 0.0047 | 64% |
| Sn–O | 2.052 | 1 | 0.0023 | 0.0024 | 0.0026 | 0.0030 | 0.0038 | 0.0047 | 63% |
| Sn–O | 2.052 | 1 | 0.0023 | 0.0024 | 0.0027 | 0.0032 | 0.0042 | 0.0052 | 70% |
| Sn–O | 2.052 | 1 | 0.0024 | 0.0024 | 0.0026 | 0.0031 | 0.0039 | 0.0049 | 63% |
| Sn–O | 2.053 | 1 | 0.0023 | 0.0024 | 0.0027 | 0.0032 | 0.0042 | 0.0052 | 70% |
| Sn–O | 2.054 | 1 | 0.0024 | 0.0024 | 0.0027 | 0.0031 | 0.0040 | 0.0049 | 63% |
| Sn–O | 2.057 | 1 | 0.0024 | 0.0024 | 0.0026 | 0.0031 | 0.0039 | 0.0049 | 63% |
| Sn–O | 2.060 | 1 | 0.0024 | 0.0024 | 0.0027 | 0.0032 | 0.0041 | 0.0051 | 63% |
| Sn–O | 2.061 | 1 | 0.0024 | 0.0025 | 0.0027 | 0.0032 | 0.0041 | 0.0051 | 63% |
| Sn–O | 2.063 | 1 | 0.0024 | 0.0024 | 0.0027 | 0.0032 | 0.0040 | 0.0051 | 64% |
| Sn–O | 2.063 | 1 | 0.0024 | 0.0024 | 0.0027 | 0.0032 | 0.0040 | 0.0050 | 64% |
| Sn–O | 2.064 | 1 | 0.0024 | 0.0024 | 0.0027 | 0.0031 | 0.0040 | 0.0050 | 62% |
| Sn–O | 2.066 | 1 | 0.0023 | 0.0024 | 0.0026 | 0.0031 | 0.0040 | 0.0050 | 59% |
| Sn–O | 2.066 | 1 | 0.0023 | 0.0024 | 0.0026 | 0.0031 | 0.0040 | 0.0050 | 59% |
| Sn–O | 2.073 | 1 | 0.0024 | 0.0025 | 0.0030 | 0.0036 | 0.0047 | 0.0059 | 66% |
| Sn–O | 2.073 | 1 | 0.0024 | 0.0025 | 0.0030 | 0.0036 | 0.0047 | 0.0060 | 66% |
| Sn–O | 2.076 | 1 | 0.0026 | 0.0026 | 0.0029 | 0.0035 | 0.0045 | 0.0056 | 63% |
| Sn–O | 2.077 | 1 | 0.0026 | 0.0026 | 0.0029 | 0.0035 | 0.0045 | 0.0057 | 63% |
| Sn–O | 2.078 | 1 | 0.0024 | 0.0025 | 0.0029 | 0.0035 | 0.0046 | 0.0058 | 70% |
| Sn–O | 2.087 | 1 | 0.0026 | 0.0027 | 0.0030 | 0.0036 | 0.0047 | 0.0059 | 59% |
| Sn–O | 2.088 | 1 | 0.0026 | 0.0027 | 0.0031 | 0.0036 | 0.0048 | 0.0060 | 59% |
| Sn–O | 2.093 | 1 | 0.0027 | 0.0028 | 0.0031 | 0.0038 | 0.0050 | 0.0063 | 57% |
| Sn–O | 2.093 | 1 | 0.0027 | 0.0027 | 0.0031 | 0.0037 | 0.0049 | 0.0061 | 56% |
| Sn–O | 2.096 | 1 | 0.0027 | 0.0028 | 0.0032 | 0.0039 | 0.0051 | 0.0064 | 56% |
| Sn–O | 2.098 | 1 | 0.0027 | 0.0028 | 0.0032 | 0.0038 | 0.0050 | 0.0064 | 60% |
| Sn–O | 2.100 | 1 | 0.0027 | 0.0029 | 0.0033 | 0.0041 | 0.0054 | 0.0068 | 64% |
| Sn–O | 2.100 | 1 | 0.0027 | 0.0028 | 0.0032 | 0.0039 | 0.0051 | 0.0064 | 60% |
| Sn–O | 2.100 | 1 | 0.0027 | 0.0028 | 0.0032 | 0.0039 | 0.0051 | 0.0064 | 55% |
| Sn–O | 2.105 | 1 | 0.0027 | 0.0027 | 0.0031 | 0.0037 | 0.0048 | 0.0061 | 57% |
| Sn–O | 2.105 | 1 | 0.0028 | 0.0029 | 0.0034 | 0.0042 | 0.0056 | 0.0071 | 63% |
| Sn–O | 2.107 | 1 | 0.0027 | 0.0028 | 0.0031 | 0.0037 | 0.0049 | 0.0062 | 56% |
| Sn–O | 2.117 | 1 | 0.0028 | 0.0029 | 0.0034 | 0.0042 | 0.0056 | 0.0071 | 59% |
| Sn–O | 2.117 | 1 | 0.0027 | 0.0028 | 0.0033 | 0.0040 | 0.0053 | 0.0067 | 53% |
| Sn–O | 2.119 | 1 | 0.0027 | 0.0029 | 0.0033 | 0.0040 | 0.0054 | 0.0068 | 53% |
| Sn–O | 2.154 | 1 | 0.0028 | 0.0031 | 0.0040 | 0.0050 | 0.0068 | 0.0088 | 58% |
| Sn–O | 2.174 | 1 | 0.0030 | 0.0034 | 0.0045 | 0.0057 | 0.0079 | 0.0102 | 54% |
| Sn–O | 2.180 | 1 | 0.0031 | 0.0035 | 0.0046 | 0.0060 | 0.0083 | 0.0107 | 53% |
| Sn–O | 2.197 | 1 | 0.0034 | 0.0040 | 0.0054 | 0.0071 | 0.0100 | 0.0130 | 47% |
| Sn–O | 2.262 | 1 | 0.0039 | 0.0054 | 0.0082 | 0.0114 | 0.0163 | 0.0214 | 33% |
| Sn–O | 2.296 | 1 | 0.0044 | 0.0063 | 0.0098 | 0.0137 | 0.0198 | 0.0260 | 16% |
| Sn–O | 2.340 | 1 | 0.0050 | 0.0079 | 0.0129 | 0.0184 | 0.0269 | 0.0355 | 3% |
| Sn–O | 2.422 | 1 | 0.0051 | 0.0083 | 0.0139 | 0.0198 | 0.0290 | 0.0384 | −3% |
| Sn–O | 2.452 | 1 | 0.0049 | 0.0077 | 0.0125 | 0.0178 | 0.0260 | 0.0343 | −3% |
| Sn–O | 2.551 | 1 | 0.0054 | 0.0087 | 0.0146 | 0.0208 | 0.0305 | 0.0404 | −11% |
| V–Cl | 2.498 | 1 | 0.0034 | 0.0038 | 0.0053 | 0.0072 | 0.0102 | 0.0134 | 36% |
| V–Cl | 2.498 | 1 | 0.0034 | 0.0038 | 0.0053 | 0.0071 | 0.0102 | 0.0134 | 36% |
| V–Cl | 2.828 | 1 | 0.0044 | 0.0060 | 0.0096 | 0.0137 | 0.0200 | 0.0264 | 1% |
| Sn–Cl | 2.407 | 1 | 0.0022 | 0.0023 | 0.0030 | 0.0039 | 0.0054 | 0.0071 | 64% |
| Sn–Cl | 2.523 | 1 | 0.0028 | 0.0033 | 0.0048 | 0.0067 | 0.0096 | 0.0127 | 44% |
| Sn–Cl | 2.524 | 1 | 0.0028 | 0.0033 | 0.0048 | 0.0067 | 0.0096 | 0.0127 | 44% |

Where a shell is narrow, a measurement sees its thermal σ² and the static variance of its lengths added together. By kind, and split at any gap of over 0.2 Å, these are:

| Pair | Contacts in the primitive cell | Mean length (Å) | Static variance (Å²) | Thermal σ² at 20 K (Å²) | At 300 K | Range of lengths (Å) | Range of σ² at 300 K |
| --- | --- | --- | --- | --- | --- | --- | --- |
| Cl–O | 24 | 3.167 | 0.0048 | 0.0049 | 0.0109 | 3.005 to 3.281 | 0.0099 to 0.0123 |
| V–O | 52 | 2.008 | 0.0066 | 0.0031 | 0.0046 | 1.724 to 2.271 | 0.0021 to 0.0139 |
| Sn–O | 66 | 2.096 | 0.0111 | 0.0026 | 0.0046 | 1.997 to 2.551 | 0.0025 to 0.0208 |
| V–Cl from 2.50 Å | 2 | 2.498 | 0.0000 | 0.0034 | 0.0071 | 2.498 to 2.498 | 0.0071 to 0.0072 |
| V–Cl from 2.83 Å | 1 | 2.828 | 0.0000 | 0.0044 | 0.0137 | 2.828 to 2.828 | 0.0137 to 0.0137 |
| Sn–Cl | 3 | 2.485 | 0.0030 | 0.0026 | 0.0058 | 2.407 to 2.524 | 0.0039 to 0.0067 |

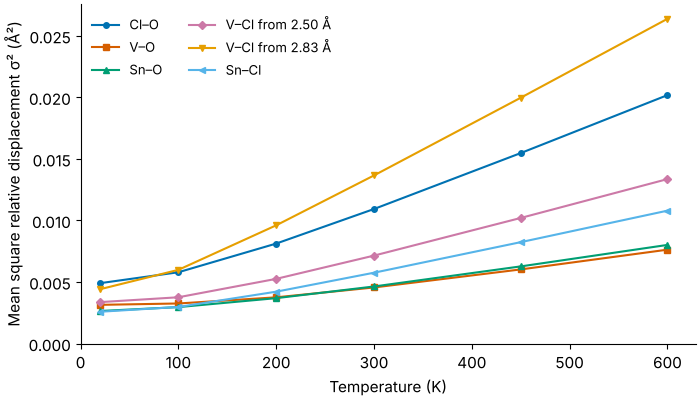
The mean σ² of each kind of near contact in ordering F1-1. A stiff bond has a small value that rises slowly.

### Pair distribution

Every pair within 13.5 Å adds a Gaussian of variance σ² at its distance. With ρᵢⱼ(r) the pairs of two elements per Å and per atom, each counted from both of its atoms, ρ the atoms per Å³ and w an element's weight, G(r) = Σ wᵢ·wⱼ·ρᵢⱼ(r)/(⟨w⟩²·r) − 4πr·ρ. Here ρ = 1/12.918. For X-rays w is taken as the atomic number, and for neutrons it is the natural element's scattering length in pymatgen's table. That length is negative for V, whose pairs with the other elements give negative peaks. At 300 K, in 1/Å²:

| r (Å) | X-rays | neutrons |
| --- | --- | --- |
| 1.20 | −1.17 | −1.17 |
| 1.30 | −1.26 | −1.26 |
| 1.40 | −1.36 | −1.36 |
| 1.50 | −1.46 | −1.46 |
| 1.60 | −1.55 | −1.56 |
| 1.70 | −1.57 | −1.67 |
| 1.80 | −1.62 | −1.77 |
| 1.90 | −0.90 | −1.67 |
| 2.00 | 3.30 | 2.98 |
| 2.10 | 2.86 | 3.45 |
| 2.20 | −1.10 | −0.92 |
| 2.30 | −1.89 | −1.81 |
| 2.40 | −1.83 | −1.76 |
| 2.50 | −1.79 | −1.09 |
| 2.60 | −1.86 | 0.64 |
| 2.70 | −2.06 | 0.83 |
| 2.80 | −2.12 | 0.77 |
| 2.90 | −1.87 | 1.77 |
| 3.00 | −0.11 | 2.55 |
| 3.10 | 4.11 | 2.88 |
| 3.20 | 1.47 | 1.41 |
| 3.30 | −1.05 | −0.65 |
| 3.40 | −0.76 | −1.44 |
| 3.50 | 2.36 | −1.26 |
| 3.60 | 4.50 | −0.69 |
| 3.70 | 4.50 | 0.30 |
| 3.80 | 2.52 | 0.08 |
| 3.90 | 0.80 | −0.42 |
| 4.00 | 0.09 | 0.00 |
| 4.10 | −0.67 | 0.10 |
| 4.20 | −1.66 | −0.99 |
| 4.30 | −1.97 | −1.63 |
| 4.40 | −1.31 | −1.41 |
| 4.50 | −0.64 | −0.83 |
| 4.60 | −0.60 | −0.40 |
| 4.70 | −0.76 | −0.23 |
| 4.80 | 0.01 | 0.00 |
| 4.90 | 0.29 | 0.16 |
| 5.00 | 0.10 | 0.11 |
| 5.10 | −0.11 | 0.53 |
| 5.20 | −1.54 | 1.27 |
| 5.30 | −1.88 | 2.02 |
| 5.40 | −1.04 | 2.01 |
| 5.50 | −0.37 | 1.66 |
| 5.60 | 2.33 | 1.20 |
| 5.70 | 2.31 | 0.07 |
| 5.80 | 0.41 | −1.24 |
| 5.90 | −0.56 | −1.91 |
| 6.00 | −1.04 | −2.15 |
| 6.10 | −1.32 | −2.02 |
| 6.20 | −0.40 | −1.36 |
| 6.30 | −0.43 | −0.46 |
| 6.40 | 0.35 | 0.43 |
| 6.50 | 0.79 | 0.94 |
| 6.60 | −0.50 | 0.55 |
| 6.70 | −1.21 | 0.51 |
| 6.80 | −0.37 | 0.78 |
| 6.90 | 0.33 | 0.59 |
| 7.00 | 0.61 | 0.21 |
| 7.10 | 1.30 | 0.26 |
| 7.20 | 2.85 | 1.25 |
| 7.30 | 2.89 | 1.12 |
| 7.40 | 0.25 | −1.00 |
| 7.50 | −1.62 | −2.36 |
| 7.60 | −1.23 | −1.77 |
| 7.70 | −1.05 | −0.49 |
| 7.80 | −1.72 | 0.48 |
| 7.90 | −1.90 | 0.34 |
| 8.00 | −1.61 | 0.16 |

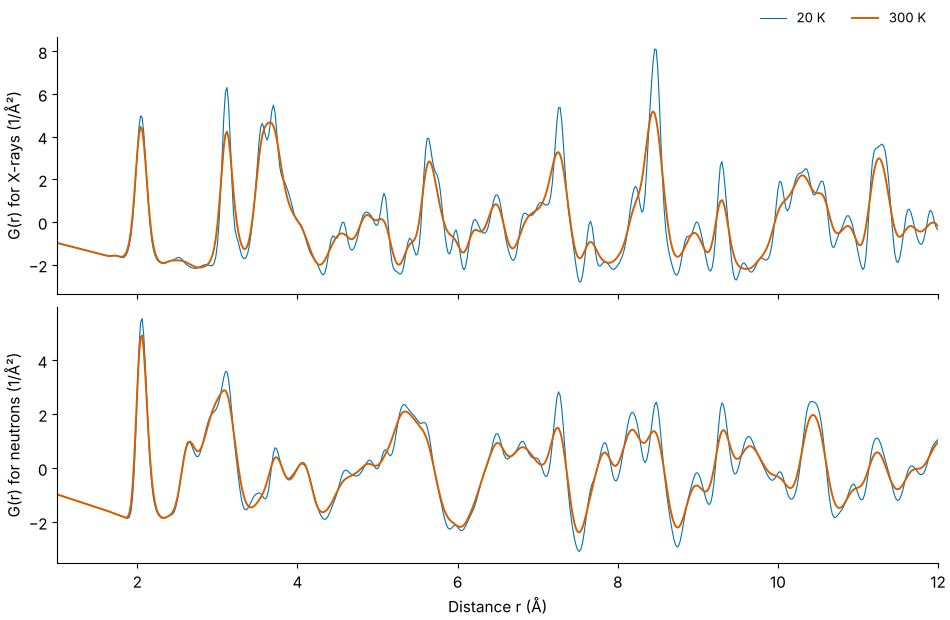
The reduced pair distribution function of ordering F1-1 at 20 and 300 K, weighted for X-rays and for neutrons. The peaks' widths come from harmonic vibration alone, with no instrument's blur.

### Kinetic energies and isotopes

An atom's kinetic energy K is half of its share of every mode's energy, and its mean force constant is its mass times its mean square angular frequency. K exceeds the classical 3kT/2 by an amount that, when hot, goes as the force constant over the mass, so among one element's sites the stiffest draws the heavy isotopes most. Modes too soft to count elsewhere are given their classical energy here. For a nominal isotope one unit heavier than the element's mean mass m, whether or not it has one, ln β = (K/kT − 3/2)/(m + 1), to first order in the mass. For the first site below at 300 K that is (56.485/25.852 − 1.5)/(16.00 + 1) = 40.29×10⁻³. Between two phases at equilibrium the difference of their 1000 ln β is the vibrational part of the fractionation, per thousand. In the heaviest elements the nucleus's size matters more.

| Element | Atoms | Nearest neighbour (Å) | K at 20 K (meV) | K at 300 K | K at 600 K | Force constant (N/m) | 1000 ln β at 300 K | At 600 K |
| --- | --- | --- | --- | --- | --- | --- | --- | --- |
| O | 1 | 1.999 | 45.640 | 56.485 | 87.201 | 253 | 40.29 | 10.97 |
| O | 1 | 2.069 | 41.617 | 53.280 | 85.287 | 201 | 33.00 | 8.80 |
| O | 1 | 1.975 | 42.659 | 54.680 | 86.180 | 226 | 36.19 | 9.81 |
| O | 1 | 1.906 | 42.127 | 53.931 | 85.691 | 212 | 34.48 | 9.26 |
| O | 1 | 2.035 | 42.363 | 53.761 | 85.562 | 208 | 34.09 | 9.11 |
| O | 1 | 1.984 | 43.456 | 55.063 | 86.383 | 231 | 37.06 | 10.04 |
| O | 1 | 1.948 | 41.895 | 54.481 | 86.120 | 225 | 35.73 | 9.74 |
| O | 1 | 1.956 | 43.228 | 54.934 | 86.319 | 229 | 36.76 | 9.97 |
| O | 1 | 1.964 | 42.661 | 54.546 | 86.081 | 223 | 35.88 | 9.70 |
| O | 1 | 1.971 | 43.326 | 55.074 | 86.400 | 231 | 37.08 | 10.06 |
| O | 1 | 2.086 | 41.978 | 53.531 | 85.428 | 205 | 33.57 | 8.96 |
| O | 1 | 2.023 | 44.410 | 55.849 | 86.849 | 243 | 38.85 | 10.57 |
| O | 1 | 2.026 | 43.509 | 55.080 | 86.378 | 231 | 37.10 | 10.04 |
| O | 1 | 2.027 | 40.644 | 52.557 | 84.874 | 190 | 31.35 | 8.33 |
| O | 1 | 2.063 | 42.822 | 54.633 | 86.135 | 224 | 36.08 | 9.76 |
| O | 1 | 2.098 | 42.517 | 53.858 | 85.610 | 209 | 34.31 | 9.16 |
| O | 1 | 2.053 | 40.524 | 52.570 | 84.891 | 190 | 31.38 | 8.35 |
| O | 1 | 1.988 | 44.130 | 55.572 | 86.696 | 239 | 38.22 | 10.40 |
| O | 1 | 1.724 | 41.113 | 54.261 | 86.086 | 225 | 35.23 | 9.71 |
| O | 1 | 1.962 | 41.355 | 53.706 | 85.614 | 210 | 33.97 | 9.17 |
| O | 1 | 1.964 | 42.606 | 54.509 | 86.059 | 222 | 35.80 | 9.67 |
| O | 1 | 1.971 | 43.321 | 55.067 | 86.395 | 231 | 37.07 | 10.06 |
| O | 1 | 2.089 | 41.854 | 53.442 | 85.378 | 203 | 33.37 | 8.90 |
| O | 1 | 1.958 | 43.978 | 55.889 | 86.929 | 246 | 38.94 | 10.66 |
| O | 1 | 1.999 | 45.665 | 56.503 | 87.212 | 253 | 40.33 | 10.99 |
| O | 1 | 2.080 | 41.222 | 53.024 | 85.143 | 197 | 32.42 | 8.63 |
| O | 1 | 1.977 | 42.603 | 54.625 | 86.146 | 225 | 36.06 | 9.77 |
| O | 1 | 1.906 | 42.174 | 53.964 | 85.710 | 212 | 34.56 | 9.28 |
| O | 1 | 2.047 | 39.932 | 52.235 | 84.708 | 186 | 30.62 | 8.14 |
| O | 1 | 1.990 | 44.073 | 55.532 | 86.673 | 239 | 38.12 | 10.37 |
| O | 1 | 1.925 | 42.751 | 55.040 | 86.439 | 233 | 37.00 | 10.11 |
| O | 1 | 1.967 | 41.428 | 53.760 | 85.645 | 211 | 34.09 | 9.20 |
| O | 1 | 2.117 | 40.687 | 53.016 | 85.187 | 199 | 32.40 | 8.68 |
| O | 1 | 1.773 | 39.330 | 52.755 | 85.137 | 198 | 31.81 | 8.63 |
| O | 1 | 1.995 | 42.660 | 54.021 | 85.706 | 212 | 34.69 | 9.27 |
| O | 1 | 1.997 | 44.826 | 56.558 | 87.330 | 257 | 40.46 | 11.12 |
| Cl | 1 | 2.407 | 17.721 | 41.954 | 79.181 | 92 | 3.37 | 0.86 |
| Cl | 1 | 2.498 | 17.046 | 41.663 | 79.029 | 83 | 3.06 | 0.78 |
| Cl | 1 | 2.498 | 17.041 | 41.665 | 79.030 | 83 | 3.06 | 0.78 |
| V | 1 | 1.773 | 29.868 | 47.301 | 82.057 | 371 | 6.35 | 1.68 |
| V | 1 | 1.950 | 27.570 | 46.016 | 81.342 | 311 | 5.39 | 1.41 |
| V | 1 | 1.995 | 25.859 | 45.510 | 81.084 | 290 | 5.01 | 1.31 |
| V | 1 | 1.958 | 28.473 | 46.408 | 81.552 | 328 | 5.68 | 1.49 |
| V | 1 | 1.906 | 26.612 | 45.730 | 81.199 | 299 | 5.18 | 1.36 |
| V | 1 | 1.948 | 26.893 | 45.631 | 81.130 | 293 | 5.10 | 1.33 |
| V | 1 | 1.724 | 30.967 | 48.034 | 82.489 | 408 | 6.89 | 1.84 |
| V | 1 | 1.906 | 26.631 | 45.739 | 81.203 | 300 | 5.18 | 1.36 |
| V | 1 | 1.925 | 27.132 | 45.723 | 81.180 | 297 | 5.17 | 1.35 |
| Sn | 1 | 2.010 | 19.612 | 43.035 | 79.780 | 426 | 1.38 | 0.36 |
| Sn | 1 | 2.073 | 10.844 | 40.078 | 78.221 | 126 | 0.42 | 0.11 |
| Sn | 1 | 2.033 | 18.463 | 42.575 | 79.530 | 377 | 1.23 | 0.32 |
| Sn | 1 | 2.010 | 19.791 | 43.084 | 79.805 | 430 | 1.39 | 0.36 |
| Sn | 1 | 2.053 | 11.596 | 40.248 | 78.309 | 143 | 0.48 | 0.12 |
| Sn | 1 | 2.073 | 10.617 | 40.049 | 78.206 | 123 | 0.41 | 0.11 |
| Sn | 1 | 2.035 | 19.716 | 43.009 | 79.761 | 422 | 1.37 | 0.36 |
| Sn | 1 | 2.078 | 11.183 | 40.138 | 78.252 | 132 | 0.44 | 0.11 |
| Sn | 1 | 2.004 | 17.892 | 42.572 | 79.539 | 379 | 1.23 | 0.32 |
| Sn | 1 | 1.997 | 19.653 | 43.053 | 79.791 | 428 | 1.38 | 0.36 |
| Sn | 1 | 2.154 | 10.027 | 39.867 | 78.110 | 105 | 0.35 | 0.09 |
| Sn | 1 | 2.021 | 19.777 | 43.035 | 79.776 | 424 | 1.38 | 0.36 |
| Sn | 1 | 2.003 | 19.825 | 43.096 | 79.812 | 432 | 1.40 | 0.36 |
| Sn | 1 | 2.052 | 11.545 | 40.240 | 78.305 | 142 | 0.47 | 0.12 |
| Sn | 1 | 2.004 | 17.880 | 42.568 | 79.537 | 379 | 1.22 | 0.32 |

## Ordering F1-21

The phonons are the learned potential's, from a supercell of 3087 atoms and a mesh of 8×8×4 wave vectors. Distances are those of its static structure, with no thermal expansion.

### Near contacts

Each row is a set of contacts that symmetry makes equal, in the first shell of its two elements. Two elements are listed if their shortest distance is within 1.25 times the larger of their nearest-neighbour distances. A shell ends at the widest gap in their distances that begins within 1.35 times the shortest. σ² is in Å². The last column is the share of the two atoms' separate motion at 300 K that their moving together removes.

| Pair | Length (Å) | In the primitive cell | σ² at 20 K | σ² at 100 K | σ² at 200 K | σ² at 300 K | σ² at 450 K | σ² at 600 K | Correlation |
| --- | --- | --- | --- | --- | --- | --- | --- | --- | --- |
| Cl–O | 3.008 | 1 | 0.0048 | 0.0056 | 0.0076 | 0.0102 | 0.0144 | 0.0187 | 32% |
| Cl–O | 3.010 | 1 | 0.0048 | 0.0057 | 0.0078 | 0.0105 | 0.0148 | 0.0193 | 31% |
| Cl–O | 3.078 | 1 | 0.0048 | 0.0056 | 0.0077 | 0.0103 | 0.0146 | 0.0190 | 25% |
| Cl–O | 3.079 | 1 | 0.0050 | 0.0061 | 0.0088 | 0.0119 | 0.0169 | 0.0221 | 19% |
| Cl–O | 3.110 | 1 | 0.0052 | 0.0064 | 0.0092 | 0.0125 | 0.0179 | 0.0234 | 18% |
| Cl–O | 3.125 | 1 | 0.0048 | 0.0056 | 0.0078 | 0.0104 | 0.0146 | 0.0191 | 26% |
| Cl–O | 3.139 | 1 | 0.0050 | 0.0057 | 0.0079 | 0.0106 | 0.0149 | 0.0194 | 25% |
| Cl–O | 3.141 | 1 | 0.0051 | 0.0063 | 0.0091 | 0.0124 | 0.0177 | 0.0231 | 20% |
| Cl–O | 3.142 | 1 | 0.0048 | 0.0057 | 0.0079 | 0.0106 | 0.0150 | 0.0195 | 26% |
| Cl–O | 3.146 | 1 | 0.0046 | 0.0055 | 0.0076 | 0.0102 | 0.0144 | 0.0188 | 33% |
| Cl–O | 3.151 | 1 | 0.0048 | 0.0057 | 0.0081 | 0.0109 | 0.0155 | 0.0202 | 26% |
| Cl–O | 3.153 | 1 | 0.0047 | 0.0057 | 0.0081 | 0.0110 | 0.0156 | 0.0203 | 27% |
| Cl–O | 3.162 | 1 | 0.0050 | 0.0061 | 0.0088 | 0.0119 | 0.0169 | 0.0221 | 17% |
| Cl–O | 3.168 | 1 | 0.0047 | 0.0055 | 0.0077 | 0.0103 | 0.0145 | 0.0189 | 31% |
| Cl–O | 3.175 | 1 | 0.0051 | 0.0062 | 0.0088 | 0.0120 | 0.0171 | 0.0223 | 16% |
| Cl–O | 3.175 | 1 | 0.0052 | 0.0062 | 0.0088 | 0.0120 | 0.0170 | 0.0223 | 20% |
| Cl–O | 3.197 | 1 | 0.0049 | 0.0057 | 0.0079 | 0.0107 | 0.0151 | 0.0197 | 26% |
| Cl–O | 3.199 | 1 | 0.0050 | 0.0058 | 0.0081 | 0.0110 | 0.0155 | 0.0202 | 26% |
| Cl–O | 3.208 | 1 | 0.0048 | 0.0055 | 0.0075 | 0.0100 | 0.0141 | 0.0183 | 31% |
| Cl–O | 3.251 | 1 | 0.0048 | 0.0056 | 0.0078 | 0.0105 | 0.0149 | 0.0194 | 23% |
| Cl–O | 3.252 | 1 | 0.0049 | 0.0056 | 0.0077 | 0.0103 | 0.0145 | 0.0188 | 32% |
| Cl–O | 3.252 | 1 | 0.0052 | 0.0062 | 0.0088 | 0.0119 | 0.0170 | 0.0222 | 19% |
| Cl–O | 3.254 | 1 | 0.0047 | 0.0056 | 0.0077 | 0.0104 | 0.0147 | 0.0191 | 24% |
| Cl–O | 3.269 | 1 | 0.0053 | 0.0063 | 0.0091 | 0.0124 | 0.0177 | 0.0231 | 18% |
| V–O | 1.756 | 1 | 0.0022 | 0.0022 | 0.0024 | 0.0026 | 0.0032 | 0.0039 | 70% |
| V–O | 1.762 | 1 | 0.0022 | 0.0022 | 0.0023 | 0.0025 | 0.0030 | 0.0036 | 69% |
| V–O | 1.913 | 1 | 0.0026 | 0.0027 | 0.0029 | 0.0033 | 0.0042 | 0.0051 | 70% |
| V–O | 1.915 | 1 | 0.0030 | 0.0032 | 0.0038 | 0.0047 | 0.0062 | 0.0078 | 49% |
| V–O | 1.919 | 1 | 0.0029 | 0.0030 | 0.0033 | 0.0039 | 0.0050 | 0.0063 | 57% |
| V–O | 1.921 | 1 | 0.0027 | 0.0027 | 0.0030 | 0.0034 | 0.0043 | 0.0054 | 58% |
| V–O | 1.927 | 1 | 0.0027 | 0.0028 | 0.0030 | 0.0035 | 0.0044 | 0.0055 | 68% |
| V–O | 1.934 | 1 | 0.0026 | 0.0026 | 0.0029 | 0.0033 | 0.0041 | 0.0051 | 60% |
| V–O | 1.942 | 1 | 0.0027 | 0.0028 | 0.0030 | 0.0035 | 0.0044 | 0.0055 | 61% |
| V–O | 1.945 | 1 | 0.0030 | 0.0031 | 0.0035 | 0.0042 | 0.0055 | 0.0069 | 56% |
| V–O | 1.950 | 1 | 0.0026 | 0.0027 | 0.0030 | 0.0035 | 0.0044 | 0.0055 | 58% |
| V–O | 1.959 | 1 | 0.0028 | 0.0028 | 0.0031 | 0.0036 | 0.0046 | 0.0057 | 60% |
| V–O | 1.959 | 1 | 0.0033 | 0.0034 | 0.0041 | 0.0050 | 0.0067 | 0.0086 | 45% |
| V–O | 1.963 | 1 | 0.0030 | 0.0031 | 0.0036 | 0.0044 | 0.0058 | 0.0074 | 50% |
| V–O | 1.965 | 1 | 0.0036 | 0.0040 | 0.0051 | 0.0066 | 0.0091 | 0.0118 | 33% |
| V–O | 1.972 | 1 | 0.0029 | 0.0030 | 0.0035 | 0.0042 | 0.0055 | 0.0070 | 48% |
| V–O | 1.976 | 1 | 0.0027 | 0.0028 | 0.0031 | 0.0036 | 0.0047 | 0.0058 | 55% |
| V–O | 1.988 | 1 | 0.0032 | 0.0035 | 0.0044 | 0.0056 | 0.0075 | 0.0097 | 39% |
| V–O | 1.989 | 1 | 0.0031 | 0.0032 | 0.0036 | 0.0043 | 0.0056 | 0.0071 | 56% |
| V–O | 1.993 | 1 | 0.0029 | 0.0029 | 0.0032 | 0.0037 | 0.0048 | 0.0060 | 59% |
| V–O | 1.995 | 1 | 0.0029 | 0.0029 | 0.0032 | 0.0037 | 0.0047 | 0.0059 | 59% |
| V–O | 1.996 | 1 | 0.0029 | 0.0030 | 0.0033 | 0.0039 | 0.0051 | 0.0064 | 69% |
| V–O | 2.007 | 1 | 0.0029 | 0.0030 | 0.0033 | 0.0040 | 0.0051 | 0.0064 | 53% |
| V–O | 2.008 | 1 | 0.0032 | 0.0032 | 0.0036 | 0.0044 | 0.0057 | 0.0072 | 54% |
| V–O | 2.010 | 1 | 0.0029 | 0.0030 | 0.0033 | 0.0039 | 0.0050 | 0.0063 | 56% |
| V–O | 2.012 | 1 | 0.0030 | 0.0031 | 0.0036 | 0.0043 | 0.0056 | 0.0071 | 49% |
| V–O | 2.012 | 1 | 0.0031 | 0.0032 | 0.0036 | 0.0043 | 0.0056 | 0.0071 | 51% |
| V–O | 2.012 | 1 | 0.0028 | 0.0029 | 0.0031 | 0.0036 | 0.0047 | 0.0058 | 61% |
| V–O | 2.012 | 1 | 0.0030 | 0.0031 | 0.0035 | 0.0042 | 0.0055 | 0.0069 | 51% |
| V–O | 2.013 | 1 | 0.0029 | 0.0030 | 0.0033 | 0.0039 | 0.0050 | 0.0063 | 57% |
| V–O | 2.020 | 1 | 0.0031 | 0.0032 | 0.0039 | 0.0047 | 0.0063 | 0.0080 | 42% |
| V–O | 2.021 | 1 | 0.0031 | 0.0032 | 0.0036 | 0.0043 | 0.0057 | 0.0072 | 53% |
| V–O | 2.026 | 1 | 0.0031 | 0.0032 | 0.0036 | 0.0044 | 0.0058 | 0.0073 | 50% |
| V–O | 2.038 | 1 | 0.0032 | 0.0033 | 0.0038 | 0.0046 | 0.0060 | 0.0076 | 51% |
| V–O | 2.044 | 1 | 0.0034 | 0.0035 | 0.0040 | 0.0049 | 0.0065 | 0.0082 | 45% |
| V–O | 2.044 | 1 | 0.0034 | 0.0034 | 0.0039 | 0.0047 | 0.0063 | 0.0080 | 49% |
| V–O | 2.048 | 1 | 0.0034 | 0.0035 | 0.0041 | 0.0050 | 0.0067 | 0.0085 | 45% |
| V–O | 2.056 | 1 | 0.0033 | 0.0034 | 0.0039 | 0.0048 | 0.0063 | 0.0080 | 46% |
| V–O | 2.066 | 1 | 0.0036 | 0.0038 | 0.0046 | 0.0058 | 0.0078 | 0.0100 | 41% |
| V–O | 2.072 | 1 | 0.0037 | 0.0039 | 0.0046 | 0.0057 | 0.0078 | 0.0099 | 50% |
| V–O | 2.073 | 1 | 0.0032 | 0.0033 | 0.0037 | 0.0044 | 0.0058 | 0.0073 | 59% |
| V–O | 2.073 | 1 | 0.0033 | 0.0034 | 0.0038 | 0.0046 | 0.0061 | 0.0078 | 53% |
| V–O | 2.076 | 1 | 0.0036 | 0.0037 | 0.0044 | 0.0055 | 0.0074 | 0.0094 | 46% |
| V–O | 2.077 | 1 | 0.0035 | 0.0036 | 0.0042 | 0.0052 | 0.0070 | 0.0089 | 47% |
| V–O | 2.080 | 1 | 0.0032 | 0.0033 | 0.0037 | 0.0045 | 0.0059 | 0.0074 | 53% |
| V–O | 2.087 | 1 | 0.0039 | 0.0041 | 0.0051 | 0.0066 | 0.0090 | 0.0116 | 36% |
| V–O | 2.092 | 1 | 0.0034 | 0.0035 | 0.0040 | 0.0048 | 0.0064 | 0.0081 | 50% |
| V–O | 2.097 | 1 | 0.0040 | 0.0042 | 0.0051 | 0.0064 | 0.0088 | 0.0113 | 45% |
| V–O | 2.116 | 1 | 0.0037 | 0.0039 | 0.0046 | 0.0058 | 0.0078 | 0.0100 | 41% |
| V–O | 2.122 | 1 | 0.0036 | 0.0037 | 0.0043 | 0.0053 | 0.0071 | 0.0090 | 53% |
| V–O | 2.160 | 1 | 0.0045 | 0.0050 | 0.0065 | 0.0085 | 0.0119 | 0.0154 | 18% |
| V–O | 2.291 | 1 | 0.0066 | 0.0081 | 0.0123 | 0.0172 | 0.0248 | 0.0327 | 0% |
| Sn–O | 1.995 | 1 | 0.0020 | 0.0021 | 0.0022 | 0.0025 | 0.0031 | 0.0038 | 68% |
| Sn–O | 1.999 | 1 | 0.0021 | 0.0021 | 0.0022 | 0.0025 | 0.0031 | 0.0038 | 71% |
| Sn–O | 2.004 | 1 | 0.0021 | 0.0021 | 0.0023 | 0.0026 | 0.0032 | 0.0039 | 71% |
| Sn–O | 2.009 | 1 | 0.0020 | 0.0021 | 0.0023 | 0.0026 | 0.0033 | 0.0040 | 65% |
| Sn–O | 2.012 | 1 | 0.0021 | 0.0022 | 0.0023 | 0.0027 | 0.0033 | 0.0041 | 67% |
| Sn–O | 2.013 | 1 | 0.0021 | 0.0021 | 0.0024 | 0.0027 | 0.0034 | 0.0042 | 66% |
| Sn–O | 2.016 | 1 | 0.0022 | 0.0023 | 0.0025 | 0.0029 | 0.0036 | 0.0045 | 66% |
| Sn–O | 2.019 | 1 | 0.0022 | 0.0022 | 0.0024 | 0.0027 | 0.0034 | 0.0042 | 66% |
| Sn–O | 2.022 | 1 | 0.0021 | 0.0022 | 0.0024 | 0.0027 | 0.0034 | 0.0042 | 66% |
| Sn–O | 2.022 | 1 | 0.0022 | 0.0022 | 0.0024 | 0.0027 | 0.0034 | 0.0042 | 67% |
| Sn–O | 2.023 | 1 | 0.0022 | 0.0022 | 0.0024 | 0.0027 | 0.0034 | 0.0042 | 66% |
| Sn–O | 2.024 | 1 | 0.0021 | 0.0022 | 0.0024 | 0.0027 | 0.0034 | 0.0042 | 66% |
| Sn–O | 2.025 | 1 | 0.0021 | 0.0022 | 0.0024 | 0.0027 | 0.0034 | 0.0042 | 66% |
| Sn–O | 2.026 | 1 | 0.0022 | 0.0022 | 0.0024 | 0.0027 | 0.0034 | 0.0042 | 68% |
| Sn–O | 2.026 | 1 | 0.0021 | 0.0022 | 0.0025 | 0.0028 | 0.0036 | 0.0045 | 65% |
| Sn–O | 2.027 | 1 | 0.0022 | 0.0022 | 0.0024 | 0.0028 | 0.0034 | 0.0043 | 69% |
| Sn–O | 2.028 | 1 | 0.0022 | 0.0023 | 0.0025 | 0.0028 | 0.0035 | 0.0044 | 67% |
| Sn–O | 2.028 | 1 | 0.0022 | 0.0022 | 0.0024 | 0.0028 | 0.0035 | 0.0043 | 66% |
| Sn–O | 2.031 | 1 | 0.0022 | 0.0023 | 0.0024 | 0.0028 | 0.0035 | 0.0043 | 67% |
| Sn–O | 2.034 | 1 | 0.0023 | 0.0023 | 0.0025 | 0.0029 | 0.0036 | 0.0045 | 67% |
| Sn–O | 2.038 | 1 | 0.0023 | 0.0023 | 0.0025 | 0.0029 | 0.0037 | 0.0046 | 64% |
| Sn–O | 2.038 | 1 | 0.0023 | 0.0023 | 0.0026 | 0.0030 | 0.0038 | 0.0047 | 65% |
| Sn–O | 2.039 | 1 | 0.0023 | 0.0023 | 0.0025 | 0.0029 | 0.0037 | 0.0046 | 65% |
| Sn–O | 2.039 | 1 | 0.0022 | 0.0023 | 0.0026 | 0.0031 | 0.0039 | 0.0049 | 74% |
| Sn–O | 2.046 | 1 | 0.0022 | 0.0023 | 0.0025 | 0.0029 | 0.0037 | 0.0046 | 64% |
| Sn–O | 2.050 | 1 | 0.0023 | 0.0024 | 0.0026 | 0.0030 | 0.0038 | 0.0047 | 64% |
| Sn–O | 2.051 | 1 | 0.0023 | 0.0024 | 0.0026 | 0.0030 | 0.0038 | 0.0047 | 63% |
| Sn–O | 2.051 | 1 | 0.0023 | 0.0023 | 0.0026 | 0.0030 | 0.0038 | 0.0047 | 64% |
| Sn–O | 2.053 | 1 | 0.0024 | 0.0025 | 0.0028 | 0.0034 | 0.0044 | 0.0055 | 70% |
| Sn–O | 2.054 | 1 | 0.0023 | 0.0024 | 0.0028 | 0.0034 | 0.0044 | 0.0056 | 69% |
| Sn–O | 2.055 | 1 | 0.0024 | 0.0024 | 0.0027 | 0.0031 | 0.0040 | 0.0050 | 64% |
| Sn–O | 2.056 | 1 | 0.0023 | 0.0024 | 0.0028 | 0.0033 | 0.0043 | 0.0053 | 68% |
| Sn–O | 2.056 | 1 | 0.0022 | 0.0023 | 0.0025 | 0.0030 | 0.0038 | 0.0047 | 61% |
| Sn–O | 2.056 | 1 | 0.0023 | 0.0023 | 0.0026 | 0.0030 | 0.0038 | 0.0048 | 63% |
| Sn–O | 2.064 | 1 | 0.0024 | 0.0025 | 0.0029 | 0.0035 | 0.0046 | 0.0057 | 69% |
| Sn–O | 2.072 | 1 | 0.0025 | 0.0026 | 0.0029 | 0.0034 | 0.0044 | 0.0055 | 60% |
| Sn–O | 2.074 | 1 | 0.0025 | 0.0026 | 0.0029 | 0.0034 | 0.0045 | 0.0056 | 62% |
| Sn–O | 2.075 | 1 | 0.0026 | 0.0027 | 0.0030 | 0.0036 | 0.0047 | 0.0060 | 70% |
| Sn–O | 2.078 | 1 | 0.0025 | 0.0026 | 0.0029 | 0.0035 | 0.0045 | 0.0057 | 62% |
| Sn–O | 2.081 | 1 | 0.0026 | 0.0027 | 0.0030 | 0.0036 | 0.0046 | 0.0058 | 64% |
| Sn–O | 2.089 | 1 | 0.0026 | 0.0027 | 0.0030 | 0.0036 | 0.0047 | 0.0060 | 57% |
| Sn–O | 2.091 | 1 | 0.0026 | 0.0027 | 0.0031 | 0.0037 | 0.0048 | 0.0061 | 56% |
| Sn–O | 2.094 | 1 | 0.0027 | 0.0028 | 0.0032 | 0.0038 | 0.0051 | 0.0064 | 58% |
| Sn–O | 2.095 | 1 | 0.0027 | 0.0028 | 0.0032 | 0.0039 | 0.0051 | 0.0065 | 58% |
| Sn–O | 2.096 | 1 | 0.0027 | 0.0028 | 0.0033 | 0.0040 | 0.0053 | 0.0067 | 63% |
| Sn–O | 2.099 | 1 | 0.0027 | 0.0028 | 0.0032 | 0.0039 | 0.0051 | 0.0064 | 57% |
| Sn–O | 2.102 | 1 | 0.0027 | 0.0028 | 0.0032 | 0.0039 | 0.0051 | 0.0065 | 54% |
| Sn–O | 2.105 | 1 | 0.0027 | 0.0028 | 0.0032 | 0.0038 | 0.0050 | 0.0063 | 58% |
| Sn–O | 2.110 | 1 | 0.0027 | 0.0028 | 0.0032 | 0.0039 | 0.0052 | 0.0065 | 54% |
| Sn–O | 2.111 | 1 | 0.0028 | 0.0029 | 0.0034 | 0.0042 | 0.0055 | 0.0070 | 54% |
| Sn–O | 2.115 | 1 | 0.0027 | 0.0028 | 0.0033 | 0.0040 | 0.0053 | 0.0067 | 53% |
| Sn–O | 2.119 | 1 | 0.0029 | 0.0030 | 0.0035 | 0.0043 | 0.0058 | 0.0074 | 58% |
| Sn–O | 2.123 | 1 | 0.0028 | 0.0029 | 0.0033 | 0.0040 | 0.0052 | 0.0066 | 53% |
| Sn–O | 2.126 | 1 | 0.0029 | 0.0030 | 0.0035 | 0.0042 | 0.0056 | 0.0072 | 53% |
| Sn–O | 2.135 | 1 | 0.0030 | 0.0031 | 0.0038 | 0.0047 | 0.0063 | 0.0081 | 56% |
| Sn–O | 2.136 | 1 | 0.0029 | 0.0030 | 0.0035 | 0.0042 | 0.0056 | 0.0072 | 51% |
| Sn–O | 2.144 | 1 | 0.0028 | 0.0031 | 0.0038 | 0.0048 | 0.0066 | 0.0084 | 59% |
| Sn–O | 2.209 | 1 | 0.0034 | 0.0041 | 0.0056 | 0.0075 | 0.0105 | 0.0136 | 45% |
| Sn–O | 2.239 | 1 | 0.0036 | 0.0046 | 0.0066 | 0.0090 | 0.0128 | 0.0167 | 39% |
| Sn–O | 2.248 | 1 | 0.0039 | 0.0052 | 0.0078 | 0.0108 | 0.0154 | 0.0202 | 37% |
| Sn–O | 2.263 | 1 | 0.0043 | 0.0059 | 0.0091 | 0.0126 | 0.0182 | 0.0239 | 23% |
| Sn–O | 2.269 | 1 | 0.0041 | 0.0055 | 0.0084 | 0.0116 | 0.0167 | 0.0219 | 28% |
| Sn–O | 2.375 | 1 | 0.0049 | 0.0077 | 0.0126 | 0.0179 | 0.0261 | 0.0345 | 4% |
| Sn–O | 2.405 | 1 | 0.0050 | 0.0080 | 0.0132 | 0.0188 | 0.0274 | 0.0362 | 1% |
| V–Cl | 2.481 | 1 | 0.0033 | 0.0037 | 0.0051 | 0.0069 | 0.0099 | 0.0129 | 37% |
| V–Cl | 2.485 | 1 | 0.0032 | 0.0036 | 0.0049 | 0.0066 | 0.0095 | 0.0124 | 38% |
| V–Cl | 2.813 | 1 | 0.0047 | 0.0065 | 0.0106 | 0.0151 | 0.0221 | 0.0293 | −3% |
| Sn–Cl | 2.422 | 1 | 0.0023 | 0.0025 | 0.0033 | 0.0044 | 0.0061 | 0.0080 | 62% |
| Sn–Cl | 2.498 | 1 | 0.0026 | 0.0030 | 0.0042 | 0.0057 | 0.0082 | 0.0107 | 48% |
| Sn–Cl | 2.558 | 1 | 0.0031 | 0.0039 | 0.0060 | 0.0084 | 0.0122 | 0.0161 | 37% |

Where a shell is narrow, a measurement sees its thermal σ² and the static variance of its lengths added together. By kind, and split at any gap of over 0.2 Å, these are:

| Pair | Contacts in the primitive cell | Mean length (Å) | Static variance (Å²) | Thermal σ² at 20 K (Å²) | At 300 K | Range of lengths (Å) | Range of σ² at 300 K |
| --- | --- | --- | --- | --- | --- | --- | --- |
| Cl–O | 24 | 3.160 | 0.0048 | 0.0049 | 0.0110 | 3.008 to 3.269 | 0.0100 to 0.0125 |
| V–O | 52 | 2.010 | 0.0073 | 0.0032 | 0.0048 | 1.756 to 2.291 | 0.0025 to 0.0172 |
| Sn–O | 64 | 2.084 | 0.0069 | 0.0026 | 0.0043 | 1.995 to 2.405 | 0.0025 to 0.0188 |
| V–Cl from 2.48 Å | 2 | 2.483 | 0.0000 | 0.0033 | 0.0068 | 2.481 to 2.485 | 0.0066 to 0.0069 |
| V–Cl from 2.81 Å | 1 | 2.813 | 0.0000 | 0.0047 | 0.0151 | 2.813 to 2.813 | 0.0151 to 0.0151 |
| Sn–Cl | 3 | 2.493 | 0.0031 | 0.0026 | 0.0062 | 2.422 to 2.558 | 0.0044 to 0.0084 |

### Pair distribution

Every pair within 13.5 Å adds a Gaussian of variance σ² at its distance. With ρᵢⱼ(r) the pairs of two elements per Å and per atom, each counted from both of its atoms, ρ the atoms per Å³ and w an element's weight, G(r) = Σ wᵢ·wⱼ·ρᵢⱼ(r)/(⟨w⟩²·r) − 4πr·ρ. Here ρ = 1/12.930. For X-rays w is taken as the atomic number, and for neutrons it is the natural element's scattering length in pymatgen's table. That length is negative for V, whose pairs with the other elements give negative peaks. At 300 K, in 1/Å²:

| r (Å) | X-rays | neutrons |
| --- | --- | --- |
| 1.20 | −1.17 | −1.17 |
| 1.30 | −1.26 | −1.26 |
| 1.40 | −1.36 | −1.36 |
| 1.50 | −1.46 | −1.46 |
| 1.60 | −1.55 | −1.56 |
| 1.70 | −1.59 | −1.66 |
| 1.80 | −1.59 | −1.78 |
| 1.90 | −0.83 | −1.63 |
| 2.00 | 3.36 | 3.16 |
| 2.10 | 2.52 | 3.04 |
| 2.20 | −1.02 | −0.86 |
| 2.30 | −1.84 | −1.75 |
| 2.40 | −1.80 | −1.75 |
| 2.50 | −1.74 | −1.06 |
| 2.60 | −1.80 | 0.78 |
| 2.70 | −1.97 | 1.06 |
| 2.80 | −2.14 | 0.58 |
| 2.90 | −1.93 | 1.61 |
| 3.00 | −0.19 | 2.73 |
| 3.10 | 3.64 | 2.77 |
| 3.20 | 1.66 | 1.29 |
| 3.30 | −0.58 | −0.65 |
| 3.40 | −0.54 | −1.47 |
| 3.50 | 2.56 | −1.21 |
| 3.60 | 3.95 | −0.71 |
| 3.70 | 3.85 | 0.32 |
| 3.80 | 2.66 | 0.19 |
| 3.90 | 1.18 | −0.29 |
| 4.00 | 0.70 | 0.18 |
| 4.10 | −0.17 | 0.18 |
| 4.20 | −1.69 | −1.13 |
| 4.30 | −2.36 | −1.85 |
| 4.40 | −1.86 | −1.65 |
| 4.50 | −1.16 | −1.10 |
| 4.60 | −0.77 | −0.57 |
| 4.70 | −0.56 | −0.05 |
| 4.80 | 0.38 | 0.54 |
| 4.90 | 0.53 | 0.52 |
| 5.00 | 0.00 | 0.04 |
| 5.10 | −0.06 | 0.37 |
| 5.20 | −1.35 | 1.08 |
| 5.30 | −1.88 | 1.86 |
| 5.40 | −1.17 | 2.02 |
| 5.50 | −0.33 | 1.63 |
| 5.60 | 1.91 | 1.08 |
| 5.70 | 2.09 | 0.22 |
| 5.80 | 0.59 | −0.86 |
| 5.90 | −0.31 | −1.86 |
| 6.00 | −0.84 | −2.42 |
| 6.10 | −1.38 | −2.31 |
| 6.20 | −0.65 | −1.39 |
| 6.30 | −0.57 | −0.33 |
| 6.40 | 0.29 | 0.57 |
| 6.50 | 0.89 | 0.97 |
| 6.60 | −0.12 | 0.55 |
| 6.70 | −1.06 | 0.43 |
| 6.80 | −0.56 | 0.69 |
| 6.90 | 0.13 | 0.66 |
| 7.00 | 0.54 | 0.37 |
| 7.10 | 1.42 | 0.43 |
| 7.20 | 3.27 | 1.37 |
| 7.30 | 3.58 | 1.26 |
| 7.40 | 0.69 | −0.86 |
| 7.50 | −1.87 | −2.48 |
| 7.60 | −2.15 | −2.09 |
| 7.70 | −1.60 | −0.58 |
| 7.80 | −1.51 | 0.59 |
| 7.90 | −1.80 | 0.43 |
| 8.00 | −1.92 | −0.09 |

### Kinetic energies and isotopes

An atom's kinetic energy K is half of its share of every mode's energy, and its mean force constant is its mass times its mean square angular frequency. K exceeds the classical 3kT/2 by an amount that, when hot, goes as the force constant over the mass, so among one element's sites the stiffest draws the heavy isotopes most. Modes too soft to count elsewhere are given their classical energy here. For a nominal isotope one unit heavier than the element's mean mass m, whether or not it has one, ln β = (K/kT − 3/2)/(m + 1), to first order in the mass. For the first site below at 300 K that is (56.537/25.852 − 1.5)/(16.00 + 1) = 40.41×10⁻³. Between two phases at equilibrium the difference of their 1000 ln β is the vibrational part of the fractionation, per thousand. In the heaviest elements the nucleus's size matters more.

| Element | Atoms | Nearest neighbour (Å) | K at 20 K (meV) | K at 300 K | K at 600 K | Force constant (N/m) | 1000 ln β at 300 K | At 600 K |
| --- | --- | --- | --- | --- | --- | --- | --- | --- |
| O | 1 | 1.995 | 45.655 | 56.537 | 87.237 | 254 | 40.41 | 11.02 |
| O | 1 | 2.122 | 40.539 | 52.567 | 84.890 | 190 | 31.38 | 8.34 |
| O | 1 | 1.919 | 40.978 | 53.431 | 85.440 | 206 | 33.34 | 8.97 |
| O | 1 | 1.927 | 41.375 | 53.423 | 85.399 | 204 | 33.32 | 8.92 |
| O | 1 | 2.048 | 42.198 | 53.705 | 85.538 | 208 | 33.97 | 9.08 |
| O | 1 | 1.976 | 43.429 | 55.072 | 86.392 | 231 | 37.08 | 10.05 |
| O | 1 | 1.988 | 44.039 | 56.002 | 87.004 | 248 | 39.19 | 10.75 |
| O | 1 | 1.934 | 41.328 | 53.715 | 85.626 | 211 | 33.99 | 9.18 |
| O | 1 | 2.010 | 41.701 | 54.212 | 85.925 | 219 | 35.12 | 9.52 |
| O | 1 | 1.942 | 42.376 | 54.380 | 85.982 | 220 | 35.50 | 9.59 |
| O | 1 | 2.092 | 41.559 | 53.247 | 85.266 | 200 | 32.92 | 8.77 |
| O | 1 | 2.019 | 44.078 | 55.681 | 86.757 | 241 | 38.46 | 10.47 |
| O | 1 | 2.007 | 44.985 | 56.109 | 86.978 | 247 | 39.44 | 10.72 |
| O | 1 | 2.056 | 40.957 | 52.795 | 85.013 | 193 | 31.90 | 8.48 |
| O | 1 | 2.012 | 42.773 | 54.804 | 86.256 | 228 | 36.47 | 9.90 |
| O | 1 | 2.094 | 41.849 | 53.426 | 85.367 | 203 | 33.33 | 8.89 |
| O | 1 | 2.080 | 41.754 | 53.366 | 85.339 | 202 | 33.20 | 8.86 |
| O | 1 | 2.023 | 43.278 | 55.292 | 86.575 | 237 | 37.58 | 10.26 |
| O | 1 | 1.921 | 44.231 | 55.758 | 86.809 | 243 | 38.64 | 10.53 |
| O | 1 | 2.012 | 43.170 | 55.061 | 86.420 | 232 | 37.05 | 10.09 |
| O | 1 | 2.013 | 42.751 | 54.734 | 86.208 | 226 | 36.31 | 9.84 |
| O | 1 | 1.959 | 43.954 | 55.532 | 86.667 | 239 | 38.12 | 10.37 |
| O | 1 | 2.073 | 42.534 | 53.956 | 85.674 | 211 | 34.54 | 9.24 |
| O | 1 | 1.959 | 42.252 | 54.638 | 86.184 | 226 | 36.09 | 9.82 |
| O | 1 | 1.993 | 45.597 | 56.381 | 87.126 | 251 | 40.06 | 10.89 |
| O | 1 | 2.044 | 40.947 | 52.856 | 85.050 | 195 | 32.04 | 8.53 |
| O | 1 | 1.945 | 41.867 | 54.025 | 85.783 | 215 | 34.69 | 9.36 |
| O | 1 | 1.913 | 41.897 | 53.761 | 85.590 | 209 | 34.09 | 9.14 |
| O | 1 | 2.077 | 38.982 | 51.759 | 84.457 | 179 | 29.54 | 7.85 |
| O | 1 | 2.012 | 43.648 | 55.450 | 86.658 | 239 | 37.94 | 10.36 |
| O | 1 | 1.915 | 41.980 | 54.460 | 86.098 | 224 | 35.68 | 9.72 |
| O | 1 | 1.756 | 37.899 | 52.053 | 84.781 | 189 | 30.21 | 8.22 |
| O | 1 | 2.110 | 40.836 | 53.198 | 85.298 | 202 | 32.81 | 8.81 |
| O | 1 | 1.762 | 38.919 | 52.617 | 85.077 | 197 | 31.49 | 8.56 |
| O | 1 | 1.996 | 42.286 | 53.771 | 85.564 | 208 | 34.12 | 9.11 |
| O | 1 | 1.972 | 45.375 | 57.018 | 87.618 | 265 | 41.51 | 11.45 |
| Cl | 1 | 2.422 | 17.416 | 41.835 | 79.118 | 88 | 3.24 | 0.83 |
| Cl | 1 | 2.485 | 17.294 | 41.801 | 79.101 | 88 | 3.21 | 0.82 |
| Cl | 1 | 2.481 | 16.909 | 41.602 | 78.997 | 82 | 3.00 | 0.76 |
| V | 1 | 1.762 | 28.570 | 46.748 | 81.771 | 348 | 5.94 | 1.57 |
| V | 1 | 1.934 | 27.399 | 45.944 | 81.306 | 308 | 5.34 | 1.40 |
| V | 1 | 1.993 | 25.545 | 45.424 | 81.039 | 286 | 4.95 | 1.30 |
| V | 1 | 1.959 | 28.283 | 46.327 | 81.509 | 325 | 5.62 | 1.47 |
| V | 1 | 1.913 | 26.547 | 45.697 | 81.180 | 298 | 5.15 | 1.35 |
| V | 1 | 1.963 | 27.097 | 45.745 | 81.193 | 298 | 5.19 | 1.35 |
| V | 1 | 1.950 | 29.214 | 46.764 | 81.742 | 344 | 5.95 | 1.56 |
| V | 1 | 1.927 | 26.587 | 45.682 | 81.169 | 297 | 5.14 | 1.35 |
| V | 1 | 1.756 | 29.649 | 47.378 | 82.122 | 377 | 6.40 | 1.70 |
| Sn | 1 | 2.012 | 19.469 | 42.983 | 79.752 | 420 | 1.36 | 0.35 |
| Sn | 1 | 2.056 | 10.713 | 40.083 | 78.225 | 127 | 0.42 | 0.11 |
| Sn | 1 | 2.028 | 18.074 | 42.469 | 79.475 | 366 | 1.19 | 0.31 |
| Sn | 1 | 2.013 | 20.099 | 43.191 | 79.863 | 441 | 1.43 | 0.37 |
| Sn | 1 | 2.053 | 10.968 | 40.129 | 78.247 | 131 | 0.44 | 0.11 |
| Sn | 1 | 2.054 | 11.021 | 40.143 | 78.255 | 133 | 0.44 | 0.11 |
| Sn | 1 | 2.016 | 19.371 | 42.907 | 79.710 | 412 | 1.33 | 0.35 |
| Sn | 1 | 2.039 | 10.951 | 40.155 | 78.263 | 135 | 0.44 | 0.11 |
| Sn | 1 | 1.999 | 18.179 | 42.648 | 79.579 | 387 | 1.25 | 0.33 |
| Sn | 1 | 1.995 | 19.731 | 43.084 | 79.808 | 431 | 1.39 | 0.36 |
| Sn | 1 | 2.144 | 10.155 | 39.902 | 78.128 | 108 | 0.36 | 0.09 |
| Sn | 1 | 2.009 | 19.771 | 43.070 | 79.797 | 429 | 1.39 | 0.36 |
| Sn | 1 | 2.022 | 19.852 | 43.095 | 79.810 | 431 | 1.39 | 0.36 |
| Sn | 1 | 2.064 | 11.113 | 40.133 | 78.249 | 132 | 0.44 | 0.11 |
| Sn | 1 | 2.004 | 17.658 | 42.550 | 79.529 | 377 | 1.22 | 0.32 |

## Limits

The motion is harmonic, so the peaks are symmetric. These values have no error bar of their own. As relaxed in the potential, ordering F1-1 has only the symmetry P1 within the tolerance used, so tensors' entries that DFT's Cm forbids, and small differences between its equal sites, shouldn't be trusted. The potential has no spins, so magnetic order, its heat capacity and its coupling to the lattice are left out. No separate long-range electric term is added to the phonons, so the splitting of longitudinal from transverse optical modes is missing at Γ and rough near it. A shell ends at the widest gap in its distances that begins within 1.35 times the shortest. For loose contacts a small change of structure can move that end far, so their counts and means can't be compared between polymorphs. The Cl–O contacts stop at 3.281 Å, and the next is at 4.340 Å.
